# The statistical mechanics of RbXeF3

The nominal charges in RbXeF3 are Rb +1, Xe +2 and F -1. This works out the orderings within each of its polymorphs, which polymorph is lowest at each temperature, and whether it would split into other compounds. These energies come from a learned interatomic potential, not from DFT, and are for static structures at zero pressure. Heights are in meV per atom above the lowest state that the search found. A structure is given by its space group, its conventional cell in Å and degrees, and one atom of each site, with its Wyckoff position and fractional coordinates. Wave vectors and meshes refer to the primitive cell that was calculated, which isn't always the one printed. An atom's neighbours are those within 1.2 times the distance of its nearest, with each distance scaled by the two atoms' covalent radii, and any within the sum of those radii.

## Exchanges

The energy in eV to exchange two atoms and relax, from the cheapest to the dearest exchange tried:
In S1, in a cell of 40 atoms: Rb with Xe, 0.98 to 3.24.
In S2, in a cell of 40 atoms: Rb with Xe, 0.86 to 3.01.
In S3, in a cell of 40 atoms: Rb with Xe, 1.16 to 1.86.
In S4, in a cell of 40 atoms: Rb with Xe, 0.96 to 1.59.
In S5, in a cell of 40 atoms: Rb with Xe, 1.08 to 1.70.
In S6, in a cell of 60 atoms: Rb with Xe, 1.22 to 2.68.
In S7, in a cell of 60 atoms: Rb with Xe, 1.05 to 2.57.
In S8, in a cell of 40 atoms: Rb with Xe, 0.70 to 2.88.
In S9, in a cell of 40 atoms: Rb with Xe, 0.70 to 1.43.
In S10, in a cell of 40 atoms: Rb with Xe, 0.70 to 1.48.
In S11, in a cell of 40 atoms: Rb with Xe, 0.69 to 1.44.
In S12, in a cell of 60 atoms: Rb with Xe, 1.11 to 2.63.

## Competing phases

35 phases of these elements were relaxed in the same potential. They are known or predicted structures, some with an element swapped. The lowest mixture of them with the composition RbXeF3, by shares of the atoms, with formation energies in eV per atom:
0.4000 of RbF (Fm-3m), -2.8593
0.6000 of XeF2 (I4/mmm), -0.4958
The mixture's formation energy is -1.4412 and that of the lowest state of RbXeF3 is -1.4040 eV per atom, so the crystal lies 37.2 meV/atom above the mixture at 0 K, without zero-point energy. At 0 K in this potential, RbXeF3 is unstable against decomposition into RbF and XeF2. A competing phase that the list lacks would raise that height.

Other phases, with the space group that each started in, its formation energy in eV per atom and its height in meV per atom above that mixture's plane, which isn't unique, as the mixture has fewer phases than elements:
Rb2XeF8 (Imm2) -1.407, 0
XeF3 (P21/c) -0.503, +28
XeF2 (P42/mnm) -0.465, +31
XeF4 (P21/c) -0.511, +42
RbF (Pm-3m) -2.801, +58
XeF6 (P21) -0.461, +116
XeF6 (P21/c) -0.460, +117
Xe (P63/mmc) 0.000, +212
Xe (Fm-3m) 0.000, +212
Rb5F6 (C2/m) -2.440, +217
Rb2F3 (Cmc21) -2.183, +232
Rb3F5 (Fdd2) -2.049, +255
RbF2 (I4/mmm) -1.837, +281
RbF3 (P212121) -1.395, +354
RbF3 (P21) -1.394, +354
RbF4 (P1) -1.087, +439
RbF3 (P212121) -1.298, +451
RbF4 (P4/mbm) -1.061, +465
RbF5 (C2/c) -0.881, +497
Rb2F13 (P-1) -0.693, +537
RbF3 (Cmcm) -1.198, +551
F2 (C2/c) 0.000, +638
F2 (Cmce) 0.001, +638
F2 (C2/m) 0.002, +640
F2 (C2/m) 0.002, +640
Rb (Fm-3m) 0.000, +5081
Rb (I4/mmm) 0.000, +5081
Rb (Im-3m) 0.001, +5082
Rb (P-1) 0.001, +5082

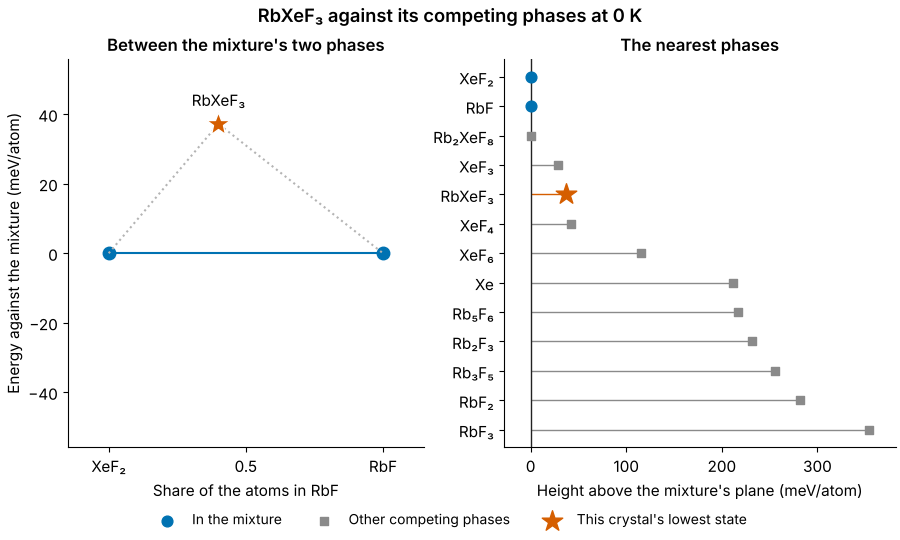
At 0 K the lowest state of RbXeF3 lies 37.2 meV/atom above the lowest mixture of the competing phases that were tried, which by shares of the atoms is 60% XeF2 and 40% RbF. On the right, the lowest form of each nearby phase is set against a plane through the mixture's energies. With fewer phases than elements that plane isn't unique, so the other phases' heights depend on its choice.

## The polymorphs against temperature

A polymorph is one ordered structure, or one framework with all its orderings, and states of nearly the same structure count as one. Its free energy is its static energy, with the free energy of its own orderings if it has any, plus harmonic vibrations, which for a framework are interpolated between those of up to three orderings. The symmetry copies of a framework's lowest ordering don't count as entropy in it. Polymorphs don't mix: at each temperature the crystal takes the one of lowest free energy. The harmonic estimate flatters floppy frameworks, above all when hot, and knows nothing of melting. Orderings are worked out for only a few frameworks at most, so any other polymorph has no entropy of mixing, and its free energy is an upper bound.

The polymorphs in order of free energy at 300 K, with the space group (at a tolerance of its own, so it can differ from the other tables') and the volume in Å³/atom of the lowest state, and the energy in meV per atom above the products: static, and then the free energy at 100, 300, 600 and 900 K:
S1, P-1, 21.46: +37.2; +36.8, +35.7, +98.1, +182.6
S3, C2/m, 21.41: +37.6; +37.1, +36.0, +98.4, +182.9
S5, P-1, 21.62: +38.7; +38.2, +36.9, +99.0, +183.2
S2, Pmmn, 20.76: +37.5; +37.5, +37.1, +100.7, +186.4
S49, P1, 22.44: +47.4; +44.3, +38.0, +92.5, +169.1 (its lowest state is S48; soft modes, so its free energy is rough)
S6, P1, 21.64: +39.9; +39.3, +38.0, +100.0, +184.2
S11, P-1, 22.04: +44.1; +42.2, +38.2, +96.2, +176.3 (its lowest state is S9)
S20, P1, 22.07: +45.5; +43.4, +38.3, +94.7, +173.2 (its lowest state is S18; soft modes, so its free energy is rough)
S52, P1, 22.45: +47.5; +44.6, +38.8, +94.1, +171.5 (soft modes, so its free energy is rough)
S7, P1, 21.73: +41.1; +40.4, +38.8, +100.5, +184.3
S37, P21, 22.02: +46.7; +44.1, +38.9, +94.9, +172.8 (soft modes, so its free energy is rough)
S25, P-1, 21.90: +46.2; +43.8, +39.1, +96.0, +175.0 (soft modes, so its free energy is rough)
S50, P1, 22.28: +47.4; +44.8, +39.5, +95.6, +173.7 (soft modes, so its free energy is rough)
S8, Pmn21, 21.62: +43.6; +42.6, +40.8, +102.1, +185.4
S63, P1, 22.21: +48.4; +46.0, +41.1, +97.7, +176.5 (soft modes, so its free energy is rough)
S46, P1, 22.09: +47.3; +45.3, +41.1, +98.9, +178.7
S13, P1, 21.97: +44.5; +43.5, +41.3, +101.8, +184.2
S66, P1, 22.28: +48.5; +46.3, +41.6, +98.6, +177.7 (soft modes, so its free energy is rough)
S12, P1, 21.94: +44.4; +43.6, +41.7, +102.9, +186.2
S122, P21/c, 22.75: +51.4; +48.8, +43.4, +99.3, +177.3 (soft modes, so its free energy is rough)
S234, P21/c, 22.85: +56.4; +52.8, +46.0, +99.7, +175.4 (soft modes, so its free energy is rough)
S228, P1, 22.92: +56.1; +52.8, +46.3, +100.5, +176.7 (soft modes, so its free energy is rough)

Would RbXeF3 split into other compounds? At each temperature in K, its lowest polymorph, that polymorph's free energy in meV per atom above the products', so that it splits where this is positive, and the reaction:
0 (static): S1, +37.2; RbXeF3 → RbF + XeF2
100: S1, +36.8; RbXeF3 → RbF + XeF2
200: S1, +36.2; RbXeF3 → RbF + XeF2
300: S1, +35.7; RbXeF3 → RbF + XeF2
450: S49, +52.8; RbXeF3 → RbF + XeF2 (gas)
600: S49, +92.5; RbXeF3 → RbF + XeF2 (gas)
750: S49, +131.2; RbXeF3 → RbF + XeF2 (gas)
900: S49, +169.1; RbXeF3 → RbF + XeF2 (gas)

In this potential, at 100, 200 and 300 K RbXeF3 is unstable, and would split into RbF and XeF2; at 450, 600, 750 and 900 K it is unstable, and would split into RbF and XeF2 gas. The products are the lowest mixture of the competing phases at each temperature, as ordered harmonic solids or ideal gases at 1 bar. There are no liquids, so a temperature at which a gas appears is rough. They form no solid solutions, which flatters a hot crystal. Nothing here says how fast it would split. XeF2 had over 1% of imaginary modes in a small supercell, which were counted as real, so the products' free energy is rough.

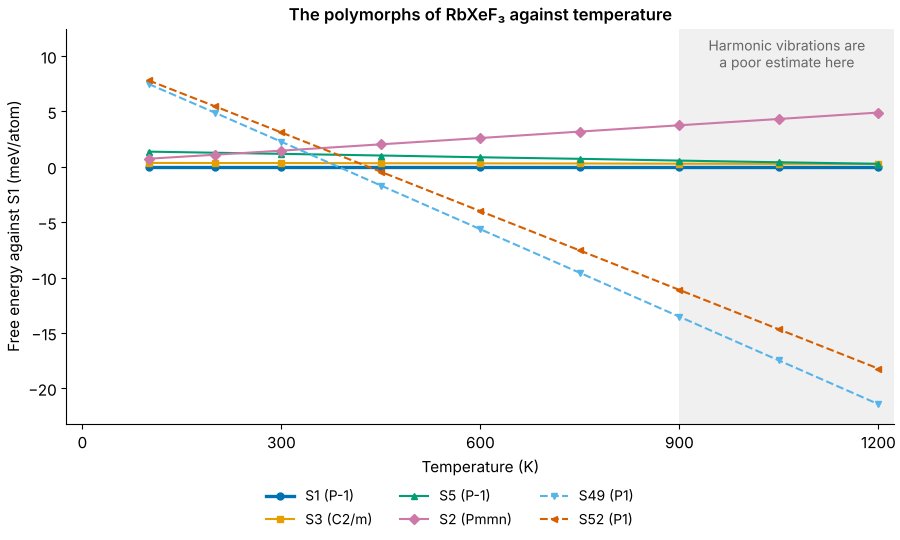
The free energies of the 6 polymorphs that come nearest to the lowest at some temperature up to 900 K, each with harmonic vibrations and any orderings of its own. The lowest is S1 from 100 to 300 K and S49 from 450 to 900 K. The next is S3 at 300 K, 0.3 meV/atom higher, and S52 at 900 K, 2.4 meV/atom higher. Dashed lines are rough: S49 and S52 owe much to soft modes, where the harmonic estimate is poor.

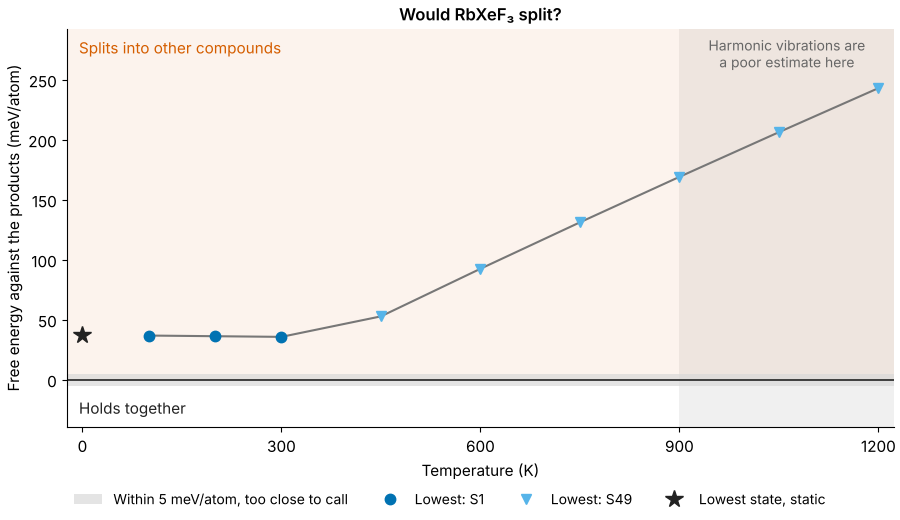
The free energy of the lowest polymorph against the lowest products at each temperature, in the learned potential with harmonic vibrations on both sides. It lies at +35.7 meV/atom at 300 K and +169.1 at 900 K. S49 owes much to soft modes, where the harmonic estimate is poor. The products are RbF and XeF2 at 300 K, and RbF and XeF2 gas at 900 K. They form no solid solutions, and nothing is allowed to melt.
